# Powder patterns and thermal motion: Y2Ta2Po, polymorph S1

DFT here is VASP in r²SCAN+rVV10.

Y2Ta2Po is treated as an alloy, with no charges.

The potential here is PET-MAD (pet-mad-s v1.6.0), an open one that learned r²SCAN and covers these elements. It has no spin–orbit coupling, and no bar covers that. Po is given a mass of 208.98, and the heat and damage of radioactive decay are left out.

A powder pattern is how a laboratory would recognise the phase. The lines' places follow from the cell by Bragg's law, λ = 2d sin θ, and their strengths from the structure factor F = Σ f·exp(−2π² g·U·g)·exp(2πi g·r), summed over the atoms. Here g is the reciprocal vector of length 1/d, r an atom's place, U its tensor of mean square displacements, and f its scattering strength. For X-rays f starts at the atomic number and falls with sin θ/λ, and for neutrons it's a fixed length, which doesn't grow with the atomic number. Both come from standard tables for neutral, natural atoms. The wavelength is set to λ = 1.5406 Å (copper Kα₁) throughout.

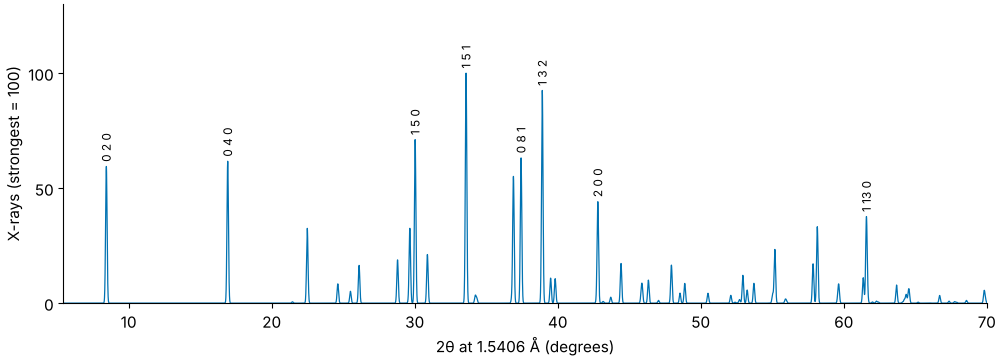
The calculated powder pattern of S1, for X-rays. Lines are given a full width of 0.12°, and some strong peaks are labelled, in the conventional cell of S1, by the reflection that adds the most at their top.

## Polymorph S1

DFT's static cell, in Cmcm, has a = 4.191, b = 20.914 and c = 6.019 Å, with α = 90.0°, β = 90.0° and γ = 90.0°. The thermal strain comes from PET-MAD's phonons in twelve strained cells. To first order it is the elastic compliance times Σ E·γ/V, where E is a mode's energy with its zero-point part, γ its Grüneisen tensor and V the volume. At 300 K that gives 0.73%, 0.11% and 0.01% along a, b and c. The cell then has a = 4.222, b = 20.937 and c = 6.019 Å, with α = 90.0°, β = 90.0° and γ = 90.0°, which is 0.9% larger in volume. The fractional coordinates are left as DFT's.

### Thermal motion

An atom of mass m has U = Σ E·e·e*/(m·ω²), averaged over the mesh's wave vectors and summed over the branches, where E is a mode's energy with its zero-point part and e the atom's part of its eigenvector. These come from PET-MAD's harmonic phonons, on a mesh of 18×12×8. A finite mesh misses a little of the longest waves' motion. At 300 K the distinct sites have the following, in Å², with B = 8π²U for the mean.

| Element and Wyckoff letter | x | y | z | Least U | Middle | Greatest | Mean U | B |
| --- | --- | --- | --- | --- | --- | --- | --- | --- |
| Y c | 0.5000 | 0.6076 | 0.7500 | 0.0071 | 0.0073 | 0.0097 | 0.0080 | 0.63 |
| Y c | 0.0000 | 0.6578 | 0.2500 | 0.0071 | 0.0093 | 0.0102 | 0.0089 | 0.70 |
| Ta b | 0.0000 | 0.5000 | 0.5000 | 0.0052 | 0.0064 | 0.0084 | 0.0067 | 0.53 |
| Ta c | 0.0000 | 0.9585 | 0.7500 | 0.0063 | 0.0064 | 0.0069 | 0.0066 | 0.52 |
| Po c | 0.5000 | 0.7807 | 0.2500 | 0.0076 | 0.0076 | 0.0087 | 0.0080 | 0.63 |

| T (K) | Mean U of Y | Mean U of Ta | Mean U of Po |
| --- | --- | --- | --- |
| 0 | 0.0017 | 0.0010 | 0.0011 |
| 100 | 0.0032 | 0.0024 | 0.0028 |
| 200 | 0.0058 | 0.0045 | 0.0054 |
| 300 | 0.0084 | 0.0066 | 0.0080 |
| 400 | 0.0112 | 0.0088 | 0.0106 |
| 600 | 0.0167 | 0.0131 | 0.0159 |
| 900 | 0.0249 | 0.0196 | 0.0238 |

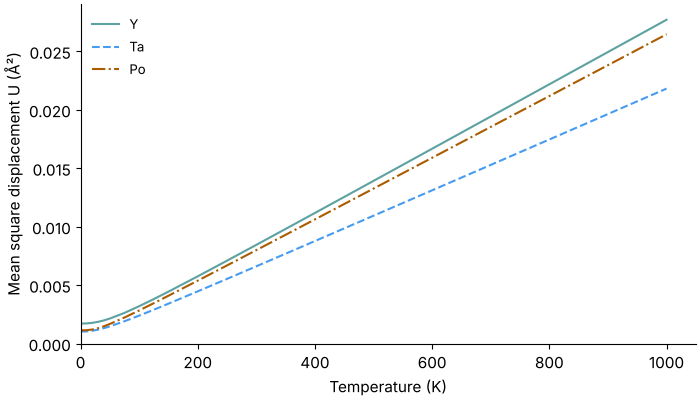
The harmonic mean square displacement along one direction in S1, averaged over directions and over each element's atoms. What remains at 0 K is zero-point motion.

### The strongest X-ray line, worked through

For 1 5 1, d = 2.6658 Å, so 2θ = 33.59° and sin θ/λ = 0.1876 per Å. Each element's sum is over its atoms in the calculated cell of 10, and holds their phases and thermal factors.

| Element | f (electrons) | Sum, real part | Imaginary part |
| --- | --- | --- | --- |
| Y | 31.18 | −2.355 | 0.000 |
| Ta | 62.51 | −1.896 | 0.000 |
| Po | 71.88 | −1.114 | 0.000 |

Adding f times each sum gives |F| = 272.1 electrons. The line's strength is |F|² times the number of equivalent reflections, 8, times the Lorentz and polarisation factor (1 + cos²2θ)/(sin²θ·cos θ) = 21.2.

### Lines

From 2θ = 3.1° to 70°, 56 distinct reflections reach 1% of the strongest for X-rays. Reflections that overlap are listed apart.

| h k l | d (Å) | 2θ (°) | Equivalents | X-ray F (electrons) | X-ray strength (strongest = 100) |
| --- | --- | --- | --- | --- | --- |
| 0 2 0 | 10.4685 | 8.44 | 2 | 100.9 | 59.4 |
| 0 4 0 | 5.2342 | 16.93 | 2 | 208.0 | 61.7 |
| 0 4 1 | 3.9504 | 22.49 | 4 | 143.3 | 32.5 |
| 1 3 0 | 3.6126 | 24.62 | 4 | 80.0 | 8.4 |
| 0 6 0 | 3.4895 | 25.51 | 2 | 92.1 | 5.2 |
| 1 1 1 | 3.4100 | 26.11 | 8 | 84.2 | 16.4 |
| 1 3 1 | 3.0974 | 28.80 | 8 | 100.0 | 18.8 |
| 0 0 2 | 3.0096 | 29.66 | 2 | 271.1 | 32.5 |
| 1 5 0 | 2.9732 | 30.03 | 4 | 287.5 | 71.1 |
| 0 2 2 | 2.8927 | 30.89 | 4 | 161.6 | 21.2 |
| 1 5 1 | 2.6658 | 33.59 | 8 | 272.1 | 100.0 |
| 0 8 0 | 2.6171 | 34.23 | 2 | 99.5 | 3.2 |
| 0 4 2 | 2.6095 | 34.34 | 4 | 56.8 | 2.1 |
| 1 7 0 | 2.4407 | 36.79 | 4 | 61.4 | 2.1 |
| 1 1 2 | 2.4338 | 36.90 | 8 | 223.4 | 54.9 |
| 0 8 1 | 2.4004 | 37.44 | 4 | 344.2 | 63.1 |
| 1 3 2 | 2.3122 | 38.92 | 8 | 307.5 | 92.5 |
| 0 6 2 | 2.2794 | 39.50 | 4 | 151.7 | 10.9 |
| 1 7 1 | 2.2619 | 39.82 | 8 | 107.1 | 10.7 |
| 2 0 0 | 2.1110 | 42.80 | 2 | 471.6 | 44.0 |
| 2 2 0 | 2.0694 | 43.71 | 4 | 82.8 | 2.6 |
| 1 9 0 | 2.0376 | 44.43 | 4 | 217.7 | 17.2 |
| 0 10 1 | 1.9777 | 45.85 | 4 | 113.9 | 4.4 |
| 0 8 2 | 1.9752 | 45.91 | 4 | 132.8 | 6.0 |
| 2 4 0 | 1.9578 | 46.34 | 4 | 173.9 | 10.0 |
| 1 9 1 | 1.9301 | 47.04 | 8 | 43.4 | 1.2 |
| 1 7 2 | 1.8958 | 47.95 | 8 | 164.4 | 16.5 |
| 0 4 3 | 1.8737 | 48.55 | 4 | 121.0 | 4.4 |
| 2 4 1 | 1.8617 | 48.88 | 8 | 121.0 | 8.6 |
| 2 6 0 | 1.8063 | 50.49 | 4 | 76.4 | 1.6 |
| 1 1 3 | 1.8053 | 50.52 | 8 | 72.7 | 2.9 |
| 1 3 3 | 1.7540 | 52.10 | 8 | 81.9 | 3.4 |
| 1 11 0 | 1.7353 | 52.71 | 4 | 79.5 | 1.6 |
| 2 0 2 | 1.7280 | 52.95 | 4 | 221.9 | 12.0 |
| 0 10 2 | 1.7190 | 53.25 | 4 | 153.8 | 5.7 |
| 2 2 2 | 1.7050 | 53.72 | 8 | 135.0 | 8.6 |
| 1 11 1 | 1.6674 | 55.03 | 8 | 94.4 | 4.0 |
| 1 5 3 | 1.6632 | 55.18 | 8 | 228.9 | 23.3 |
| 2 8 0 | 1.6432 | 55.91 | 4 | 83.4 | 1.5 |
| 0 8 3 | 1.5926 | 57.85 | 4 | 292.7 | 17.1 |
| 2 8 1 | 1.5852 | 58.15 | 8 | 290.1 | 33.2 |
| 1 7 3 | 1.5500 | 59.60 | 8 | 91.1 | 3.1 |
| 2 6 2 | 1.5487 | 59.65 | 8 | 130.9 | 6.4 |
| 0 12 2 | 1.5097 | 61.36 | 4 | 251.4 | 11.1 |
| 1 13 0 | 1.5048 | 61.58 | 4 | 344.7 | 20.6 |
| 0 0 4 | 1.5048 | 61.58 | 2 | 408.8 | 14.5 |
| 1 11 2 | 1.5034 | 61.64 | 8 | 123.1 | 5.3 |
| 1 13 1 | 1.4600 | 63.69 | 8 | 156.2 | 7.9 |
| 0 10 3 | 1.4489 | 64.23 | 4 | 97.5 | 1.5 |
| 0 4 4 | 1.4464 | 64.36 | 4 | 153.8 | 3.7 |
| 2 10 1 | 1.4433 | 64.51 | 8 | 96.7 | 2.9 |
| 2 8 2 | 1.4422 | 64.57 | 8 | 116.3 | 4.2 |
| 2 4 3 | 1.4012 | 66.70 | 8 | 107.0 | 3.3 |
| 3 1 1 | 1.3674 | 68.57 | 8 | 65.6 | 1.2 |
| 1 13 2 | 1.3461 | 69.82 | 8 | 138.3 | 5.1 |
| 3 3 1 | 1.3447 | 69.90 | 8 | 68.4 | 1.2 |

## Limits

Texture, absorption, anomalous scattering and diffuse scattering are left out. As relaxed in the potential, S1 has only the symmetry P1 within the tolerance used, so tensors' entries that DFT's Cmcm forbids, and small differences between its equal sites, shouldn't be trusted. This potential isn't exactly invariant under rotation, so that need not be a real distortion. No neutron scattering length is tabulated for Po in pymatgen, so there is no neutron pattern.
